# Thermal expansion and heat capacity: TaTlRuO5, polymorph S9

The nominal charges in TaTlRuO5 are Ta +5, Tl +1, Ru +4 and O -2.

The phonons here are calculated in the learned interatomic potential that was used for the structure search.

A harmonic crystal doesn't expand. A real one does because its frequencies change with strain, so that straining it can lower the phonons' free energy at the cost of some elastic energy. Two routes are taken. The first expands to first order about the static structure, which gives every direction. The second finds the least of the free energy over several volumes, which also gives the bulk modulus against temperature, but it keeps the static shape of the cell at each volume. Neither includes the change of frequency that the phonons' own amplitudes bring.

## Polymorph S9

The structure (Pnma, 32 atoms) was taken from DFT and relaxed again in the learned potential, since phonons need a structure at rest in the forces that are used. Its volume went from 11.888 to 11.765 Å³ per atom, a change of −1.0%, and the furthest that an atom moved within the cell was 0.107 Å. The conventional cell is then a = 7.184, b = 3.183 and c = 16.464 Å, with α = 90.0°, β = 90.0° and γ = 90.0°.

The force constants come from moving each of the 32 atoms of the primitive cell by ±0.02 Å along three axes, in a supercell of 3488 atoms whose shortest repeat is 36.7 Å. On a mesh of 18×8×4 wave vectors, which avoids Γ, the frequencies reach 23.13 THz and average 10.58 THz. The lowest is 0.37 THz, so none is imaginary.

The mesh's modes are spread as follows, per atom of the crystal. Each mode is divided among the elements by their shares of its kinetic energy.

| Frequency (THz) | All | O | Ru | Ta | Tl |
| --- | --- | --- | --- | --- | --- |
| 0.00 to 0.77 | 0.0029 | 0.0003 | 0.0004 | 0.0008 | 0.0014 |
| 0.77 to 1.54 | 0.0662 | 0.0020 | 0.0027 | 0.0058 | 0.0557 |
| 1.54 to 2.31 | 0.2361 | 0.0044 | 0.0053 | 0.0157 | 0.2107 |
| 2.31 to 3.08 | 0.1376 | 0.0076 | 0.0087 | 0.0300 | 0.0913 |
| 3.08 to 3.86 | 0.1093 | 0.0143 | 0.0170 | 0.0707 | 0.0072 |
| 3.86 to 4.63 | 0.1440 | 0.0163 | 0.0291 | 0.0954 | 0.0032 |
| 4.63 to 5.40 | 0.0742 | 0.0153 | 0.0313 | 0.0260 | 0.0017 |
| 5.40 to 6.17 | 0.0943 | 0.0278 | 0.0349 | 0.0301 | 0.0014 |
| 6.17 to 6.94 | 0.1150 | 0.0257 | 0.0522 | 0.0362 | 0.0009 |
| 6.94 to 7.71 | 0.1070 | 0.0497 | 0.0358 | 0.0210 | 0.0005 |
| 7.71 to 8.48 | 0.0968 | 0.0550 | 0.0371 | 0.0044 | 0.0002 |
| 8.48 to 9.25 | 0.1638 | 0.1219 | 0.0383 | 0.0033 | 0.0003 |
| 9.25 to 10.02 | 0.1544 | 0.1264 | 0.0234 | 0.0044 | 0.0002 |
| 10.02 to 10.79 | 0.1164 | 0.0975 | 0.0150 | 0.0038 | 0.0001 |
| 10.79 to 11.57 | 0.1033 | 0.0886 | 0.0119 | 0.0028 | 0.0001 |
| 11.57 to 12.34 | 0.0738 | 0.0684 | 0.0025 | 0.0028 | 0.0000 |
| 12.34 to 13.11 | 0.1315 | 0.1244 | 0.0032 | 0.0039 | 0.0000 |
| 13.11 to 13.88 | 0.0929 | 0.0873 | 0.0039 | 0.0017 | 0.0000 |
| 13.88 to 14.65 | 0.0794 | 0.0728 | 0.0034 | 0.0032 | 0.0000 |
| 14.65 to 15.42 | 0.1114 | 0.1045 | 0.0022 | 0.0046 | 0.0000 |
| 15.42 to 16.19 | 0.0779 | 0.0733 | 0.0031 | 0.0015 | 0.0000 |
| 16.19 to 16.96 | 0.1223 | 0.1183 | 0.0028 | 0.0013 | 0.0000 |
| 16.96 to 17.73 | 0.1458 | 0.1417 | 0.0026 | 0.0015 | 0.0000 |
| 17.73 to 18.50 | 0.0864 | 0.0837 | 0.0018 | 0.0008 | 0.0000 |
| 18.50 to 19.28 | 0.1557 | 0.1516 | 0.0024 | 0.0016 | 0.0000 |
| 19.28 to 20.05 | 0.0140 | 0.0136 | 0.0003 | 0.0001 | 0.0000 |
| 20.05 to 20.82 | 0.0009 | 0.0008 | 0.0000 | 0.0000 | 0.0000 |
| 20.82 to 21.59 | 0.0794 | 0.0765 | 0.0028 | 0.0002 | 0.0000 |
| 21.59 to 22.36 | 0.0304 | 0.0295 | 0.0004 | 0.0005 | 0.0000 |
| 22.36 to 23.13 | 0.0768 | 0.0757 | 0.0003 | 0.0009 | 0.0000 |

### Heat capacity and entropy

With x = hν/kT, a mode adds k·x²eˣ/(eˣ − 1)² to the heat capacity, k[x/(eˣ − 1) − ln(1 − e⁻ˣ)] to the entropy, and hν/2 + kT ln(1 − e⁻ˣ) to the free energy. These are averaged over the mesh, and given per atom. The mean square frequency is 149.00 THz², which corresponds to a Debye temperature of (h/k)·√(5⟨ν²⟩/3) = 756 K.

| T (K) | Free energy (meV) | Energy (meV) | Entropy (k) | Cv (k) | Cv (J/(g K)) |
| --- | --- | --- | --- | --- | --- |
| 0 | 65.61 | 65.61 | 0.0000 | 0.0000 | 0.0000 |
| 30 | 65.55 | 65.80 | 0.0974 | 0.2256 | 0.0265 |
| 40 | 65.43 | 66.05 | 0.1788 | 0.3450 | 0.0405 |
| 50 | 65.24 | 66.39 | 0.2679 | 0.4570 | 0.0537 |
| 75 | 64.41 | 67.66 | 0.5037 | 0.7214 | 0.0847 |
| 100 | 63.06 | 69.49 | 0.7463 | 0.9763 | 0.1146 |
| 125 | 61.19 | 71.86 | 0.9905 | 1.2189 | 0.1431 |
| 150 | 58.80 | 74.73 | 1.2329 | 1.4426 | 0.1694 |
| 200 | 52.46 | 81.79 | 1.7016 | 1.8177 | 0.2135 |
| 250 | 44.18 | 90.26 | 2.1389 | 2.0970 | 0.2463 |
| 300 | 34.09 | 99.75 | 2.5401 | 2.2995 | 0.2700 |
| 350 | 22.34 | 109.99 | 2.9062 | 2.4463 | 0.2873 |
| 400 | 9.09 | 120.78 | 3.2403 | 2.5541 | 0.2999 |
| 450 | −5.54 | 131.96 | 3.5460 | 2.6348 | 0.3094 |
| 500 | −21.43 | 143.45 | 3.8269 | 2.6962 | 0.3166 |
| 600 | −56.62 | 167.08 | 4.3266 | 2.7813 | 0.3266 |
| 700 | −95.81 | 191.30 | 4.7597 | 2.8358 | 0.3330 |
| 800 | −138.50 | 215.91 | 5.1409 | 2.8724 | 0.3373 |
| 900 | −184.29 | 240.78 | 5.4808 | 2.8981 | 0.3404 |
| 1000 | −232.87 | 265.84 | 5.7872 | 2.9169 | 0.3426 |

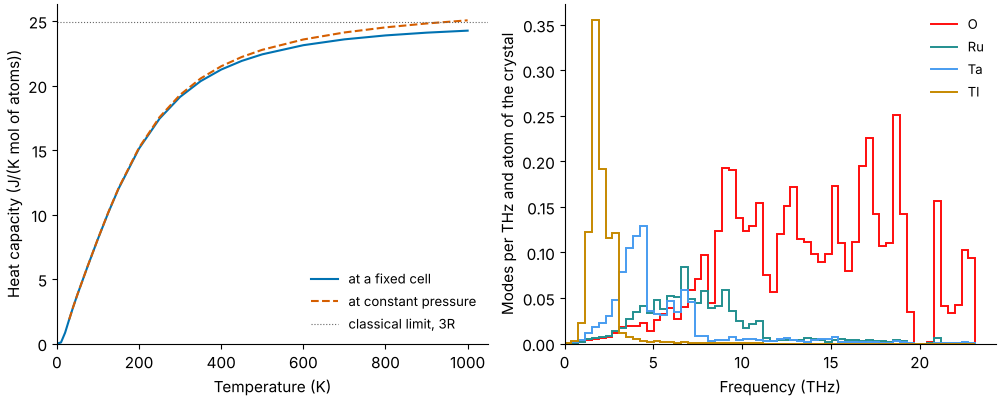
The lattice's heat capacity in S9 (left), and the density of the phonons from which it comes, divided among the elements by their shares of each mode's kinetic energy (right).

### Stiffness

The cell was strained by ±0.6% in each of the six Voigt directions, with shears as engineering strains, and its atoms were relaxed each time. x, y and z are the Cartesian axes in which the conventional cell's unit vectors are a = (1.000, 0.000, 0.000), b = (0.000, 1.000, 0.000), c = (0.000, 0.000, 1.000). Stresses are in GPa, and positive in tension.

| Strain | xx | yy | zz | yz | xz | xy | Energy (meV/atom) | Largest shift (Å) |
| --- | --- | --- | --- | --- | --- | --- | --- | --- |
| +xx | 1.839 | 0.375 | 0.501 | 0.000 | 0.000 | 0.000 | 0.409 | 0.015 |
| −xx | −1.899 | −0.403 | −0.518 | 0.000 | 0.000 | 0.000 | 0.418 | 0.016 |
| +yy | 0.379 | 1.951 | 0.831 | 0.000 | 0.000 | 0.000 | 0.434 | 0.017 |
| −yy | −0.397 | −2.028 | −0.874 | 0.000 | 0.000 | 0.000 | 0.446 | 0.017 |
| +zz | 0.495 | 0.834 | 1.517 | 0.000 | 0.000 | 0.000 | 0.339 | 0.009 |
| −zz | −0.525 | −0.872 | −1.582 | 0.000 | 0.000 | 0.000 | 0.346 | 0.009 |
| +yz | −0.004 | −0.008 | −0.009 | 0.759 | 0.000 | 0.000 | 0.169 | 0.011 |
| −yz | −0.004 | −0.008 | −0.009 | −0.759 | 0.000 | 0.000 | 0.169 | 0.011 |
| +xz | −0.003 | −0.004 | −0.008 | 0.000 | 0.463 | 0.000 | 0.104 | 0.005 |
| −xz | −0.003 | −0.004 | −0.007 | 0.000 | −0.463 | 0.000 | 0.104 | 0.005 |
| +xy | −0.001 | 0.000 | −0.002 | 0.000 | 0.000 | 0.301 | 0.068 | 0.006 |
| −xy | −0.001 | 0.000 | −0.002 | 0.000 | 0.000 | −0.301 | 0.068 | 0.006 |

Each column of the stiffness is the difference between two such stresses over 0.012. So C₁₁ = (1.839 − (−1.899))/0.012 = 311.5 GPa. Making the matrix symmetric and giving it the relaxed structure's symmetry changes no entry by more than 0.1 GPa.

| C (GPa) | xx | yy | zz | yz | xz | xy |
| --- | --- | --- | --- | --- | --- | --- |
| xx | 311.5 | 64.8 | 84.9 | 0.0 | 0.0 | 0.0 |
| yy | 64.8 | 331.6 | 142.1 | 0.0 | 0.0 | 0.0 |
| zz | 84.9 | 142.1 | 258.3 | 0.0 | 0.0 | 0.0 |
| yz | 0.0 | 0.0 | 0.0 | 126.5 | 0.0 | 0.0 |
| xz | 0.0 | 0.0 | 0.0 | 0.0 | 77.1 | 0.0 |
| xy | 0.0 | 0.0 | 0.0 | 0.0 | 0.0 | 50.2 |

Its least eigenvalue is 50.2 GPa, so it resists every strain. Its inverse is the compliance S, and one over the sum of S's upper left nine entries is the static bulk modulus under even pressure, 163.5 GPa.

### Grüneisen parameters

The force constants were calculated again in each of the twelve strained cells. A mode with eigenvector e and angular frequency ω then has γᵢ = −⟨e|∂D/∂εᵢ|e⟩/(2ω²) = −∂ln ω/∂εᵢ, where D is the dynamical matrix, and its volume parameter is the mean of γ along x, y and z. The optical modes at Γ are these. Each tensor is given the relaxed structure's symmetry, since a supercell can have less. Modes within 0.005 THz share their mean. No separate long-range electric term is added to the phonons, so the splitting of longitudinal from transverse optical modes is missing at Γ and rough near it.

| Mode | THz | Mostly | γ xx | γ yy | γ zz | γ volume |
| --- | --- | --- | --- | --- | --- | --- |
| 4 | 1.04 | Tl 99% | 1.24 | 1.83 | 4.11 | 2.39 |
| 5 | 1.15 | Tl 95% | 2.39 | 0.11 | 3.16 | 1.89 |
| 6 | 1.18 | Tl 91% | 1.61 | 1.66 | 4.55 | 2.61 |
| 7 | 1.35 | Tl 72% | 1.93 | 0.12 | 2.92 | 1.66 |
| 8 | 1.40 | Tl 51% | 1.51 | 0.85 | 2.44 | 1.60 |
| 9 | 1.52 | Tl 71% | 2.39 | 0.77 | 2.74 | 1.97 |
| 10 | 1.86 | Tl 95% | 3.46 | 2.76 | 3.95 | 3.39 |
| 11 | 2.05 | Tl 98% | 0.82 | 2.43 | 3.31 | 2.19 |
| 12 | 2.05 | Tl 68% | 2.35 | 3.04 | 4.19 | 3.19 |
| 13 | 2.23 | Ta 57% | 1.03 | 4.90 | 3.36 | 3.10 |
| 14 | 2.26 | Tl 89% | 2.48 | 0.28 | 2.23 | 1.66 |
| 15 | 2.32 | Tl 66% | 2.84 | 1.18 | 2.58 | 2.20 |
| 16 | 2.43 | Ta 90% | 0.33 | 1.14 | 0.60 | 0.69 |
| 17 | 2.63 | Tl 61% | 4.52 | 1.57 | 1.46 | 2.51 |
| 18 | 2.86 | Ta 88% | 0.56 | 4.69 | 1.67 | 2.31 |
| 19 | 2.93 | Tl 69% | 2.52 | 0.57 | 2.15 | 1.75 |
| 20 | 3.12 | Ta 46% | 2.02 | 0.34 | 3.14 | 1.83 |
| 21 | 3.31 | Ta 51% | 4.55 | 1.58 | 1.70 | 2.61 |
| 22 | 3.42 | Ta 54% | 1.23 | 0.63 | 1.97 | 1.28 |
| 23 | 3.66 | Ta 67% | 1.59 | 1.20 | 1.31 | 1.37 |
| 24 | 3.76 | Ru 50% | 0.51 | 2.18 | 0.92 | 1.20 |
| 25 | 3.78 | Ru 52% | 0.45 | 1.92 | 0.83 | 1.07 |
| 26 | 3.86 | Ru 84% | −1.71 | 0.61 | 1.24 | 0.05 |
| 27 | 3.90 | Ru 79% | −1.51 | 0.79 | 1.04 | 0.11 |
| 28 | 4.47 | Ta 59% | 1.15 | 0.58 | 1.34 | 1.02 |
| 29 | 5.02 | Ta 54% | 1.20 | 0.67 | 1.37 | 1.08 |
| 30 | 5.53 | O 56% | 2.84 | −2.09 | −0.05 | 0.24 |
| 31 | 5.92 | Ta 52% | 0.26 | 1.10 | 1.12 | 0.83 |
| 32 | 6.57 | Ta 38% | 1.07 | 0.57 | 2.64 | 1.42 |
| 33 | 6.66 | Ru 71% | 0.72 | 1.17 | 1.73 | 1.21 |
| 34 | 6.82 | O 86% | 2.51 | −1.07 | 0.16 | 0.53 |
| 35 | 6.98 | O 68% | 2.25 | −0.63 | 0.64 | 0.75 |
| 36 | 7.15 | Ta 37% | 1.45 | 0.76 | 1.36 | 1.19 |
| 37 | 8.25 | O 68% | 0.72 | −0.53 | 0.22 | 0.14 |
| 38 | 8.35 | O 47% | 1.64 | −0.11 | 0.80 | 0.78 |
| 39 | 8.75 | O 91% | 0.60 | 4.57 | 2.71 | 2.63 |
| 40 | 8.77 | O 94% | 1.20 | 5.87 | 3.14 | 3.40 |
| 41 | 8.80 | O 65% | 1.39 | −0.68 | −0.12 | 0.20 |
| 42 | 8.82 | O 87% | 0.29 | 0.33 | 0.68 | 0.43 |
| 43 | 8.90 | O 98% | −0.49 | 0.81 | 1.40 | 0.57 |
| 44 | 8.96 | O 99% | 0.00 | 2.02 | 1.77 | 1.26 |
| 45 | 9.44 | O 66% | 1.08 | 0.91 | 0.66 | 0.88 |
| 46 | 9.61 | O 70% | 2.23 | 0.10 | 0.62 | 0.98 |
| 47 | 9.62 | O 69% | 1.31 | 0.53 | 0.39 | 0.74 |
| 48 | 9.78 | O 83% | 0.65 | 0.50 | 0.80 | 0.65 |
| 49 | 10.45 | O 72% | 3.22 | −0.23 | 0.50 | 1.16 |
| 50 | 10.71 | O 82% | 1.67 | −0.02 | 1.03 | 0.89 |
| 51 | 10.78 | O 78% | 1.85 | −0.37 | 0.66 | 0.71 |
| 52 | 10.80 | O 91% | 1.32 | −1.28 | −0.12 | −0.03 |
| 53 | 10.81 | O 91% | 1.32 | −1.28 | −0.12 | −0.03 |
| 54 | 11.47 | O 75% | 4.02 | −1.94 | −1.28 | 0.26 |
| 55 | 12.13 | O 93% | 0.67 | 0.08 | 1.57 | 0.77 |
| 56 | 12.31 | O 93% | 0.51 | −0.01 | 2.14 | 0.88 |
| 57 | 12.40 | O 92% | 0.32 | 0.98 | 0.84 | 0.71 |
| 58 | 12.67 | O 87% | 0.27 | 1.00 | 0.53 | 0.60 |
| 59 | 12.94 | O 97% | 0.86 | 0.82 | 0.15 | 0.61 |
| 60 | 13.07 | O 93% | 0.35 | 3.07 | 1.60 | 1.67 |
| 61 | 13.10 | O 99% | 0.32 | 2.69 | 1.67 | 1.56 |
| 62 | 13.44 | O 93% | 0.94 | 0.27 | 0.78 | 0.66 |
| 63 | 13.64 | O 94% | 1.28 | 0.10 | 0.72 | 0.70 |
| 64 | 13.77 | O 92% | 1.11 | 0.44 | 0.40 | 0.65 |
| 65 | 13.99 | O 85% | −0.08 | 1.43 | 0.29 | 0.55 |
| 66 | 14.04 | O 81% | −0.40 | 1.66 | 0.23 | 0.49 |
| 67 | 14.10 | O 99% | 0.59 | 2.08 | 2.48 | 1.72 |
| 68 | 14.15 | O 87% | 0.63 | 2.82 | 2.44 | 1.96 |
| 69 | 14.84 | O 99% | 0.46 | 2.10 | 2.05 | 1.54 |
| 70 | 14.93 | O 93% | 0.49 | 2.44 | 1.94 | 1.63 |
| 71 | 15.39 | O 98% | 0.84 | 1.84 | 1.57 | 1.42 |
| 72 | 15.61 | O 91% | 0.66 | 2.36 | 1.44 | 1.49 |
| 73 | 15.66 | O 96% | 0.77 | 1.84 | 1.50 | 1.37 |
| 74 | 15.93 | O 90% | 0.61 | 2.37 | 1.45 | 1.47 |
| 75 | 16.43 | O 96% | 1.39 | 0.60 | 1.53 | 1.17 |
| 76 | 16.52 | O 95% | 3.32 | 0.71 | 1.20 | 1.74 |
| 77 | 16.68 | O 96% | 3.18 | 0.60 | 1.08 | 1.62 |
| 78 | 16.80 | O 98% | 0.83 | 0.45 | 1.49 | 0.92 |
| 79 | 17.20 | O 94% | 1.40 | 1.06 | 2.05 | 1.50 |
| 80 | 17.73 | O 95% | 0.78 | 0.96 | 2.35 | 1.36 |
| 81 | 17.88 | O 97% | 1.25 | 0.96 | 1.64 | 1.28 |
| 82 | 18.36 | O 98% | 1.56 | 0.86 | 2.09 | 1.50 |
| 83 | 19.12 | O 98% | 0.36 | 0.79 | 0.22 | 0.45 |
| 84 | 19.13 | O 98% | 0.33 | 0.75 | 0.11 | 0.40 |
| 85 | 19.19 | O 97% | 0.38 | 0.71 | 0.89 | 0.66 |
| 86 | 19.25 | O 97% | 0.72 | 0.76 | 0.96 | 0.81 |
| 87 | 19.25 | O 98% | 0.72 | 0.76 | 0.96 | 0.81 |
| 88 | 19.32 | O 97% | 0.56 | 0.84 | 0.94 | 0.78 |
| 89 | 19.32 | O 97% | 0.56 | 0.84 | 0.94 | 0.78 |
| 90 | 19.41 | O 97% | 0.39 | 0.83 | 0.89 | 0.70 |
| 91 | 21.14 | O 97% | 3.46 | −0.70 | 0.07 | 0.94 |
| 92 | 21.18 | O 98% | 1.95 | 0.50 | 1.10 | 1.18 |
| 93 | 21.20 | O 98% | 3.20 | −0.39 | 0.29 | 1.03 |
| 94 | 21.28 | O 99% | 1.00 | 0.78 | 1.19 | 0.99 |
| 95 | 21.38 | O 97% | 0.64 | 1.02 | 1.29 | 0.98 |
| 96 | 21.45 | O 93% | 1.33 | 0.91 | 1.28 | 1.17 |

Over the whole mesh, with the branches numbered by frequency at each wave vector:

| Branch | Range (THz) | Mean γ | Its standard deviation | Heat capacity at 300 K (k) | Mostly |
| --- | --- | --- | --- | --- | --- |
| 1 | 0.37 to 1.68 | 2.97 | 1.33 | 0.996 | Tl 86% |
| 2 | 0.48 to 1.69 | 3.19 | 1.20 | 0.996 | Tl 90% |
| 3 | 0.73 to 1.81 | 2.52 | 0.62 | 0.995 | Tl 91% |
| 4 | 1.05 to 1.85 | 2.51 | 0.62 | 0.994 | Tl 93% |
| 5 | 1.17 to 1.98 | 2.23 | 0.32 | 0.994 | Tl 94% |
| 6 | 1.18 to 2.01 | 2.26 | 0.28 | 0.993 | Tl 93% |
| 7 | 1.24 to 2.17 | 1.81 | 0.39 | 0.992 | Tl 89% |
| 8 | 1.43 to 2.22 | 1.94 | 0.37 | 0.991 | Tl 91% |
| 9 | 1.61 to 2.96 | 1.90 | 0.55 | 0.988 | Tl 90% |
| 10 | 1.77 to 2.96 | 1.86 | 0.51 | 0.988 | Tl 89% |
| 11 | 1.85 to 3.07 | 1.78 | 0.39 | 0.986 | Tl 85% |
| 12 | 1.91 to 3.07 | 1.76 | 0.31 | 0.986 | Tl 84% |
| 13 | 2.14 to 3.98 | 1.46 | 0.38 | 0.979 | Ta 61% |
| 14 | 2.27 to 3.99 | 1.51 | 0.42 | 0.979 | Ta 62% |
| 15 | 2.36 to 4.03 | 1.43 | 0.54 | 0.976 | Ta 62% |
| 16 | 2.52 to 4.05 | 1.44 | 0.46 | 0.975 | Ta 65% |
| 17 | 2.61 to 4.45 | 1.62 | 0.39 | 0.973 | Ta 71% |
| 18 | 2.70 to 4.49 | 1.57 | 0.37 | 0.971 | Ta 75% |
| 19 | 2.90 to 4.61 | 1.46 | 0.39 | 0.965 | Ta 68% |
| 20 | 2.92 to 4.63 | 1.44 | 0.37 | 0.964 | Ta 70% |
| 21 | 3.28 to 6.22 | 1.06 | 0.61 | 0.955 | Ru 41% |
| 22 | 3.31 to 6.24 | 1.00 | 0.48 | 0.953 | Ru 41% |
| 23 | 3.73 to 6.33 | 1.02 | 0.27 | 0.946 | Ru 43% |
| 24 | 3.80 to 6.33 | 0.98 | 0.24 | 0.944 | Ru 41% |
| 25 | 3.90 to 6.92 | 1.07 | 0.38 | 0.937 | Ru 41% |
| 26 | 3.91 to 6.96 | 0.99 | 0.32 | 0.935 | Ru 44% |
| 27 | 3.98 to 7.05 | 1.10 | 0.34 | 0.930 | Ta 37% |
| 28 | 4.37 to 7.10 | 1.12 | 0.27 | 0.928 | Ta 42% |
| 29 | 5.04 to 7.18 | 1.11 | 0.28 | 0.922 | Ta 38% |
| 30 | 5.27 to 7.19 | 1.02 | 0.30 | 0.919 | Ru 39% |
| 31 | 5.76 to 7.62 | 0.94 | 0.23 | 0.909 | O 39% |
| 32 | 6.03 to 7.72 | 0.94 | 0.25 | 0.905 | O 41% |
| 33 | 6.52 to 7.81 | 1.12 | 0.32 | 0.898 | O 41% |
| 34 | 6.61 to 7.88 | 1.19 | 0.32 | 0.896 | O 43% |
| 35 | 6.95 to 8.37 | 0.96 | 0.24 | 0.887 | O 58% |
| 36 | 7.04 to 8.41 | 1.01 | 0.23 | 0.886 | O 56% |
| 37 | 7.76 to 8.71 | 0.59 | 0.32 | 0.870 | O 51% |
| 38 | 7.78 to 8.75 | 0.61 | 0.28 | 0.870 | O 49% |
| 39 | 8.41 to 8.94 | 0.74 | 0.36 | 0.853 | O 76% |
| 40 | 8.47 to 8.99 | 0.76 | 0.30 | 0.851 | O 77% |
| 41 | 8.79 to 9.19 | 0.86 | 0.76 | 0.846 | O 73% |
| 42 | 8.82 to 9.20 | 0.91 | 0.73 | 0.844 | O 72% |
| 43 | 8.93 to 9.38 | 1.19 | 0.43 | 0.838 | O 81% |
| 44 | 8.97 to 9.45 | 1.20 | 0.39 | 0.835 | O 82% |
| 45 | 9.24 to 9.62 | 1.05 | 0.25 | 0.829 | O 79% |
| 46 | 9.33 to 9.66 | 1.07 | 0.24 | 0.827 | O 82% |
| 47 | 9.59 to 9.95 | 1.24 | 0.34 | 0.820 | O 82% |
| 48 | 9.71 to 10.02 | 1.25 | 0.27 | 0.817 | O 83% |
| 49 | 9.97 to 10.45 | 1.13 | 0.28 | 0.804 | O 84% |
| 50 | 10.02 to 10.66 | 1.06 | 0.27 | 0.801 | O 85% |
| 51 | 10.40 to 10.97 | 0.88 | 0.40 | 0.790 | O 84% |
| 52 | 10.48 to 10.97 | 0.83 | 0.44 | 0.787 | O 86% |
| 53 | 10.54 to 11.25 | 0.94 | 0.28 | 0.780 | O 83% |
| 54 | 10.63 to 11.37 | 0.89 | 0.29 | 0.776 | O 83% |
| 55 | 10.81 to 12.23 | 1.14 | 0.14 | 0.760 | O 89% |
| 56 | 10.84 to 12.27 | 1.11 | 0.13 | 0.756 | O 90% |
| 57 | 11.67 to 12.56 | 1.12 | 0.24 | 0.738 | O 94% |
| 58 | 11.97 to 12.72 | 1.07 | 0.19 | 0.732 | O 93% |
| 59 | 12.30 to 13.07 | 1.06 | 0.17 | 0.722 | O 94% |
| 60 | 12.36 to 13.09 | 1.10 | 0.21 | 0.720 | O 94% |
| 61 | 12.77 to 13.18 | 0.94 | 0.22 | 0.708 | O 96% |
| 62 | 12.85 to 13.38 | 0.92 | 0.18 | 0.705 | O 95% |
| 63 | 13.21 to 13.77 | 0.76 | 0.26 | 0.690 | O 94% |
| 64 | 13.28 to 13.78 | 0.65 | 0.14 | 0.687 | O 94% |
| 65 | 13.60 to 14.48 | 1.30 | 0.41 | 0.671 | O 93% |
| 66 | 13.61 to 14.52 | 1.36 | 0.38 | 0.666 | O 92% |
| 67 | 13.99 to 14.94 | 1.39 | 0.33 | 0.652 | O 92% |
| 68 | 14.17 to 15.02 | 1.35 | 0.32 | 0.644 | O 92% |
| 69 | 14.87 to 15.39 | 1.01 | 0.31 | 0.628 | O 94% |
| 70 | 14.92 to 15.41 | 1.06 | 0.32 | 0.626 | O 94% |
| 71 | 15.15 to 15.69 | 1.43 | 0.11 | 0.617 | O 95% |
| 72 | 15.19 to 15.83 | 1.45 | 0.10 | 0.612 | O 95% |
| 73 | 15.67 to 16.38 | 1.39 | 0.14 | 0.593 | O 94% |
| 74 | 15.73 to 16.59 | 1.49 | 0.19 | 0.587 | O 94% |
| 75 | 16.24 to 16.99 | 1.28 | 0.28 | 0.572 | O 97% |
| 76 | 16.29 to 17.00 | 1.21 | 0.25 | 0.569 | O 97% |
| 77 | 16.50 to 17.29 | 1.32 | 0.19 | 0.560 | O 97% |
| 78 | 16.52 to 17.38 | 1.30 | 0.19 | 0.558 | O 97% |
| 79 | 16.77 to 17.77 | 1.37 | 0.08 | 0.551 | O 97% |
| 80 | 16.85 to 17.85 | 1.34 | 0.07 | 0.548 | O 97% |
| 81 | 16.93 to 18.19 | 1.28 | 0.14 | 0.539 | O 97% |
| 82 | 17.02 to 18.34 | 1.26 | 0.14 | 0.535 | O 97% |
| 83 | 17.29 to 19.09 | 0.94 | 0.21 | 0.518 | O 97% |
| 84 | 17.30 to 19.10 | 0.97 | 0.22 | 0.516 | O 97% |
| 85 | 17.56 to 19.20 | 0.84 | 0.23 | 0.507 | O 98% |
| 86 | 17.62 to 19.22 | 0.85 | 0.25 | 0.505 | O 98% |
| 87 | 18.44 to 19.28 | 0.76 | 0.19 | 0.496 | O 97% |
| 88 | 18.46 to 19.31 | 0.80 | 0.17 | 0.494 | O 97% |
| 89 | 18.52 to 19.35 | 0.77 | 0.14 | 0.491 | O 98% |
| 90 | 18.53 to 19.46 | 0.81 | 0.14 | 0.490 | O 98% |
| 91 | 20.75 to 21.17 | 0.90 | 0.03 | 0.420 | O 96% |
| 92 | 20.83 to 21.18 | 0.90 | 0.02 | 0.420 | O 96% |
| 93 | 21.17 to 22.78 | 0.68 | 0.23 | 0.382 | O 98% |
| 94 | 21.24 to 22.79 | 0.66 | 0.19 | 0.381 | O 98% |
| 95 | 21.43 to 23.13 | 0.67 | 0.17 | 0.375 | O 98% |
| 96 | 21.48 to 23.13 | 0.68 | 0.18 | 0.375 | O 98% |

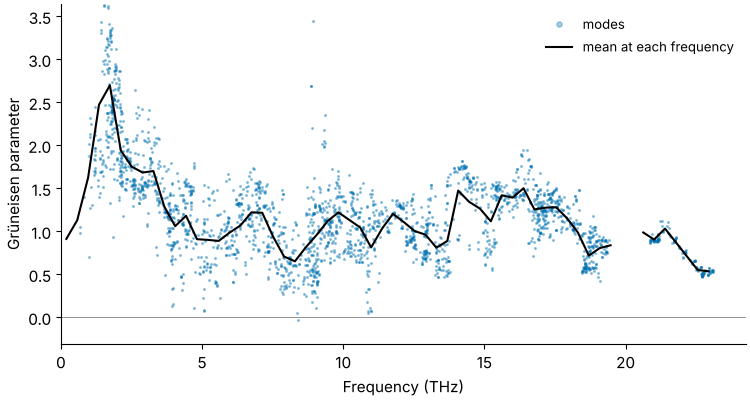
The volume Grüneisen parameters of 2,500 modes of S9 picked at random from the mesh, of which 15 lie outside the plot. A positive one softens as the crystal swells. Modes with a negative one hold 0.0% of the heat capacity at 300 K.

### Expansion to first order

Warming at a fixed cell builds up a thermal pressure, positive in compression, whose slope with temperature is Σ c·γᵢ/V over the modes, where c is a mode's heat capacity. Letting the cell yield turns that into α = S·Σ c·γ/V. At 300 K, Cv = 2.2995 k per atom and V = 11.765 Å³ per atom, so Cv/V = 2.6985 MPa/K.

| Direction | γ, weighted by heat capacity | Thermal pressure's slope (MPa/K) | α (10⁻⁶/K) |
| --- | --- | --- | --- |
| xx | 1.335 | 3.603 | 8.19 |
| yy | 1.124 | 3.033 | 3.33 |
| zz | 1.375 | 3.709 | 9.83 |
| yz | 0.000 | 0.000 | 0.00 |
| xz | 0.000 | 0.000 | 0.00 |
| xy | 0.000 | 0.000 | 0.00 |

The first three add up to a volume coefficient of 21.4×10⁻⁶/K, and the shears are engineering strains. The tensor's principal values are 3.3, 8.2, 9.8×10⁻⁶/K. Zero-point motion alone swells the static cell by 0.59% in volume. The heat capacity at constant pressure adds T·V·α·C·α, which is 0.0195 k per atom at 300 K.

| T (K) | γ = αBV/Cv | α along a (10⁻⁶/K) | along b | along c | α volume | Volume over the static one (%) | Cp (J/(K mol of atoms)) |
| --- | --- | --- | --- | --- | --- | --- | --- |
| 30 | 2.242 | 1.50 | 0.14 | 1.98 | 3.63 | 0.593 | 1.876 |
| 40 | 2.093 | 2.10 | 0.35 | 2.73 | 5.18 | 0.597 | 2.870 |
| 50 | 1.964 | 2.56 | 0.55 | 3.34 | 6.44 | 0.603 | 3.802 |
| 75 | 1.727 | 3.48 | 0.99 | 4.47 | 8.94 | 0.623 | 6.005 |
| 100 | 1.578 | 4.30 | 1.39 | 5.37 | 11.06 | 0.648 | 8.132 |
| 125 | 1.485 | 5.04 | 1.77 | 6.18 | 12.99 | 0.678 | 10.159 |
| 150 | 1.424 | 5.70 | 2.12 | 6.93 | 14.75 | 0.713 | 12.033 |
| 200 | 1.353 | 6.78 | 2.68 | 8.20 | 17.66 | 0.794 | 15.187 |
| 250 | 1.316 | 7.60 | 3.07 | 9.15 | 19.81 | 0.888 | 17.552 |
| 300 | 1.294 | 8.19 | 3.33 | 9.83 | 21.36 | 0.991 | 19.281 |
| 350 | 1.280 | 8.63 | 3.52 | 10.33 | 22.48 | 1.101 | 20.548 |
| 400 | 1.270 | 8.95 | 3.64 | 10.69 | 23.29 | 1.215 | 21.493 |
| 450 | 1.263 | 9.20 | 3.73 | 10.97 | 23.90 | 1.333 | 22.210 |
| 500 | 1.259 | 9.39 | 3.80 | 11.17 | 24.36 | 1.454 | 22.768 |
| 600 | 1.252 | 9.65 | 3.90 | 11.46 | 25.00 | 1.701 | 23.569 |
| 700 | 1.248 | 9.81 | 3.95 | 11.64 | 25.41 | 1.953 | 24.112 |
| 800 | 1.245 | 9.93 | 3.99 | 11.76 | 25.68 | 2.209 | 24.506 |
| 900 | 1.243 | 10.01 | 4.02 | 11.85 | 25.87 | 2.467 | 24.809 |
| 1000 | 1.242 | 10.07 | 4.04 | 11.91 | 26.01 | 2.726 | 25.052 |

Under 30 K the mesh is too coarse for the few modes that count.

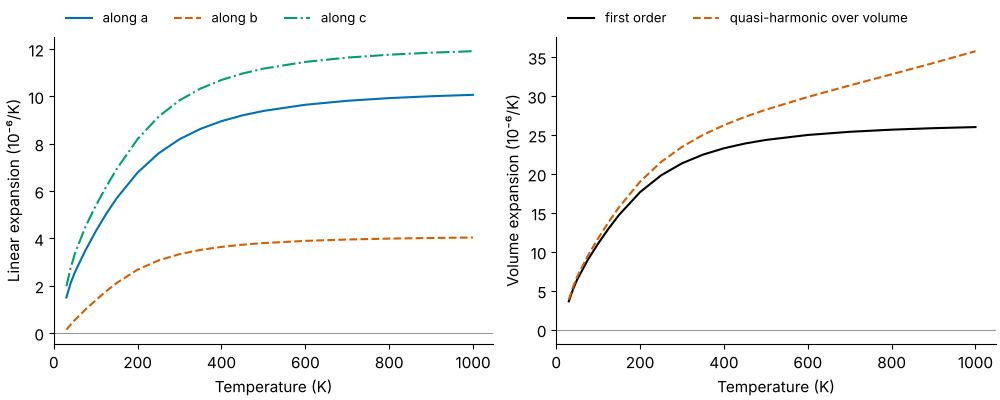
The coefficients of thermal expansion of S9, along the conventional cell's axes to first order (left) and of its volume (right). The quasi-harmonic curve ends where its least free energy leaves the volumes in the fit, or at 1,000 K.

### The quasi-harmonic approximation over volume

At each of these volumes the cell's shape and the atoms were relaxed in the static potential, and the phonons were calculated again. Energies are in meV per atom, the static one being measured from the static minimum.

| Change (%) | Volume (Å³/atom) | Static energy | Static pressure (GPa) | Lowest mode (THz) | Mean (THz) | Phonons' free energy at 0 K | 300 K | 600 K | 900 K | In the fit |
| --- | --- | --- | --- | --- | --- | --- | --- | --- | --- | --- |
| −3.5 | 11.353 | 7.87 | 6.328 | 0.39 | 10.981 | 68.12 | 38.19 | −49.64 | −174.20 | yes |
| −2.0 | 11.530 | 2.50 | 3.468 | 0.38 | 10.807 | 67.04 | 36.44 | −52.59 | −178.46 | yes |
| −1.0 | 11.647 | 0.61 | 1.685 | 0.38 | 10.692 | 66.33 | 35.27 | −54.59 | −181.35 | yes |
| 0.0 | 11.765 | 0.00 | 0.000 | 0.37 | 10.577 | 65.61 | 34.09 | −56.62 | −184.29 | yes |
| 1.0 | 11.883 | 0.59 | −1.586 | 0.37 | 10.464 | 64.91 | 32.89 | −58.67 | −187.27 | yes |
| 2.0 | 12.000 | 2.31 | −3.075 | 0.37 | 10.351 | 64.22 | 31.69 | −60.74 | −190.28 | yes |
| 3.5 | 12.177 | 6.84 | −5.131 | 0.36 | 10.186 | 63.19 | 29.88 | −63.91 | −194.89 | yes |
| 5.0 | 12.353 | 13.53 | −6.969 | 0.35 | 10.023 | 62.18 | 28.04 | −67.14 | −199.61 | yes |
| 7.0 | 12.588 | 25.36 | −9.075 | 0.34 | 9.812 | 60.87 | 25.57 | −71.51 | −206.00 | yes |
| 9.5 | 12.883 | 43.97 | −11.072 | 0.31 | 9.551 | 59.25 | 22.26 | −77.48 | −214.75 | yes |

The static energy is fitted by a third-order Birch–Murnaghan curve, which gives the calculated pressures within 0.21 GPa, and the phonons' free energy by a parabola, which misses it at 300 K by at most 0.060 meV per atom. Their sum F is least at the equilibrium volume. There B = V·∂²F/∂V², α = (∂s/∂V)/B with s the entropy, and Cp = Cv + T·V·B·α².

| T (K) | Volume (Å³/atom) | B (GPa) | α volume (10⁻⁶/K) | The same to first order | Cp (J/(K mol of atoms)) |
| --- | --- | --- | --- | --- | --- |
| 0 | 11.8319 | 159.3 | 0.0 | 0.0 | 0.000 |
| 50 | 11.8338 | 158.9 | 6.8 | 6.4 | 3.838 |
| 75 | 11.8361 | 158.5 | 9.5 | 8.9 | 6.051 |
| 100 | 11.8391 | 158.1 | 11.7 | 11.1 | 8.191 |
| 125 | 11.8430 | 157.5 | 13.8 | 13.0 | 10.232 |
| 150 | 11.8475 | 156.9 | 15.7 | 14.7 | 12.118 |
| 200 | 11.8579 | 155.5 | 19.0 | 17.7 | 15.286 |
| 250 | 11.8697 | 153.9 | 21.5 | 19.8 | 17.657 |
| 300 | 11.8831 | 152.3 | 23.5 | 21.4 | 19.390 |
| 350 | 11.8976 | 150.6 | 25.0 | 22.5 | 20.662 |
| 400 | 11.9129 | 148.9 | 26.3 | 23.3 | 21.611 |
| 450 | 11.9290 | 147.1 | 27.3 | 23.9 | 22.337 |
| 500 | 11.9454 | 145.3 | 28.2 | 24.4 | 22.905 |
| 600 | 11.9802 | 141.6 | 29.9 | 25.0 | 23.735 |
| 700 | 12.0169 | 137.9 | 31.4 | 25.4 | 24.320 |
| 800 | 12.0555 | 134.0 | 32.8 | 25.7 | 24.770 |
| 900 | 12.0961 | 130.1 | 34.2 | 25.9 | 25.142 |
| 1000 | 12.1385 | 126.1 | 35.8 | 26.0 | 25.472 |

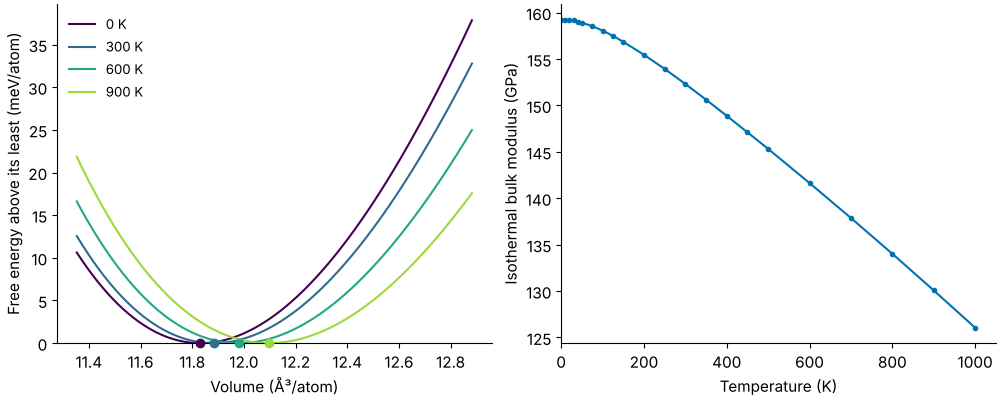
The fitted quasi-harmonic free energy of S9 against volume, each curve measured from its own lowest value, with a dot on each minimum that lies inside the range (left). The bulk modulus is the curvature at the minimum (right).

### Error bars

The first-order calculation was repeated with a supercell of 1536 atoms, a mesh of 14×6×2 and strains of ±1.0%. Its lowest mode is 0.56 THz. At 300 K the two runs give the following.

| Run | α along a (10⁻⁶/K) | along b | along c | α volume | γ = αBV/Cv | Static B (GPa) | Cp (J/(K mol of atoms)) | Entropy (J/(K mol of atoms)) |
| --- | --- | --- | --- | --- | --- | --- | --- | --- |
| Main | 8.19 | 3.33 | 9.83 | 21.36 | 1.29 | 163.46 | 19.28 | 21.12 |
| Repeated | 8.23 | 3.36 | 9.79 | 21.38 | 1.29 | 163.37 | 19.28 | 21.12 |

The fit over volume was repeated without an outer volume.

| Fit | B (GPa) | α volume (10⁻⁶/K) |
| --- | --- | --- |
| All volumes | 152.31 | 23.47 |
| Without the smallest | 153.93 | 23.08 |
| Without the largest | 152.73 | 23.41 |

The potential was tested against r²SCAN+rVV10 (with 2 of the cell's spins up and 2 down, and U = 2.30 eV on Ru, from the calculation of U) in a cell of 32 atoms of S9, at rest and with every atom moved at random by about 0.06 Å along each axis, one way and then the opposite way. The part of the forces that changes sign is harmonic, and the part that keeps its sign is anharmonic.

| Part | DFT's rms force (eV/Å) | The potential's over DFT's, by least squares | Rms miss |
| --- | --- | --- | --- |
| Harmonic | 1.4085 | 0.90 | 17% |
| Anharmonic | 0.3893 | 0.92 | 15% |

Scaling each set of constants to match DFT gives a further row. The expansion goes as the cubic constants over the square of the harmonic ones, γ as their plain ratio, B as the harmonic ones, and the entropy as −1.5R times their logarithm.

| Value | Source | Arithmetic | Change |
| --- | --- | --- | --- |
| Volume expansion, first order (10⁻⁶/K) | supercell, mesh and strain | 21.38 − 21.36 | 0.02 |
| Volume expansion, first order (10⁻⁶/K) | the two theories | 23.47 − 21.36 | 2.11 |
| Volume expansion, first order (10⁻⁶/K) | the potential against DFT | 21.36 × (0.90²/0.92 − 1) | −2.55 |
| Volume expansion, quasi-harmonic over volume (10⁻⁶/K) | the two theories | 21.36 − 23.47 | −2.11 |
| Volume expansion, quasi-harmonic over volume (10⁻⁶/K) | the fit's range | 23.08 − 23.47 | −0.39 |
| Volume expansion, quasi-harmonic over volume (10⁻⁶/K) | the potential against DFT | 23.47 × (0.90²/0.92 − 1) | −2.81 |
| Grüneisen parameter, αBV/Cv | supercell, mesh and strain | 1.29 − 1.29 | 0.00 |
| Grüneisen parameter, αBV/Cv | the two theories | 2.11 × 0.0606, which is BV/Cv in 10⁶ K | 0.13 |
| Grüneisen parameter, αBV/Cv | the potential against DFT | 1.29 × (0.90/0.92 − 1) | −0.03 |
| Cp (J/(K mol of atoms)) | supercell, mesh and strain | 19.28 − 19.28 | 0.00 |
| Cp (J/(K mol of atoms)) | the expansion's bar | 2 × 3.31/21.36 × 0.16, which is Cp − Cv | 0.05 |
| Vibrational entropy (J/(K mol of atoms)) | supercell, mesh and strain | 21.12 − 21.12 | 0.00 |
| Vibrational entropy (J/(K mol of atoms)) | the potential against DFT | 1.5R × ln 0.90 | −1.31 |
| Static bulk modulus (GPa) | supercell, mesh and strain | 163.37 − 163.46 | −0.09 |
| Static bulk modulus (GPa) | the potential against DFT | 163.46 × (1/0.90 − 1) | 18.16 |
| Bulk modulus, quasi-harmonic over volume (GPa) | the fit's range | 153.93 − 152.31 | 1.62 |
| Bulk modulus, quasi-harmonic over volume (GPa) | the potential against DFT | 152.31 × (1/0.90 − 1) | 16.92 |

A value's bar is the root of the sum of the squares of its changes, and at least one in the last place that is printed.

## The polymorph's values

| At 300 K | Value | Error bar | The bar covers |
| --- | --- | --- | --- |
| Volume expansion, first order (10⁻⁶/K) | 21.4 | ±3.3 | supercell, mesh and strain; the two theories; the potential against DFT |
| Volume expansion, quasi-harmonic over volume (10⁻⁶/K) | 23.5 | ±3.5 | the two theories; the fit's range; the potential against DFT |
| Grüneisen parameter, αBV/Cv | 1.29 | ±0.13 | supercell, mesh and strain; the two theories; the potential against DFT |
| Cp (J/(K mol of atoms)) | 19.28 | ±0.05 | supercell, mesh and strain; the expansion's bar |
| Vibrational entropy (J/(K mol of atoms)) | 21.12 | ±1.31 | supercell, mesh and strain; the potential against DFT |
| Static bulk modulus (GPa) | 163.5 | ±18.2 | supercell, mesh and strain; the potential against DFT |
| Bulk modulus, quasi-harmonic over volume (GPa) | 152.3 | ±17.0 | the fit's range; the potential against DFT |
| Cp (J/(g K)) | 0.272 | ±0.001 | supercell, mesh and strain; the expansion's bar |
| Debye temperature of the hot limit, from the mean square frequency (K) | 756 | not calculated | nothing |

The linear expansion of S9 at 300 K, to first order and in 10⁻⁶/K, is:

| Run | Along a | Along b | Along c | Least principal value | Middle | Greatest |
| --- | --- | --- | --- | --- | --- | --- |
| Main | 8.2 | 3.3 | 9.8 | 3.3 | 8.2 | 9.8 |
| Repeated with other settings | 8.2 | 3.4 | 9.8 | 3.4 | 8.2 | 9.8 |

No bar covers anharmonicity beyond the quasi-harmonic level or the functional's error. The test against DFT enters only as overall ratios of the forces in a fixed cell, and strains nothing, so the potential's error can be far over these bars, most of all in the bulk modulus. As relaxed in the potential, S9 has only the symmetry Pmn2_1 within the tolerance used, so tensors' entries that DFT's Pnma forbids, and small differences between its equal sites, shouldn't be trusted. The potential has no spins, so magnetic order, its heat capacity and its coupling to the lattice are left out. No separate long-range electric term is added to the phonons, so the splitting of longitudinal from transverse optical modes is missing at Γ and rough near it. Values above room temperature assume that the phase survives. The electrons' heat capacity is left out.
